# Powder patterns and thermal motion: Y2V4Cu3O16, polymorph S4

DFT here is VASP in r²SCAN+rVV10.

The nominal charges in Y2V4Cu3O16 are Y +3, V +5, Cu +2 and O -2.

The phonons here are calculated in the learned interatomic potential that was used for the structure search.

A powder pattern is how a laboratory would recognise the phase. The lines' places follow from the cell by Bragg's law, λ = 2d sin θ, and their strengths from the structure factor F = Σ f·exp(−2π² g·U·g)·exp(2πi g·r), summed over the atoms. Here g is the reciprocal vector of length 1/d, r an atom's place, U its tensor of mean square displacements, and f its scattering strength. For X-rays f starts at the atomic number and falls with sin θ/λ, and for neutrons it's a fixed length, which doesn't grow with the atomic number. Both come from standard tables for neutral, natural atoms. The wavelength is set to λ = 1.5406 Å (copper Kα₁) throughout.

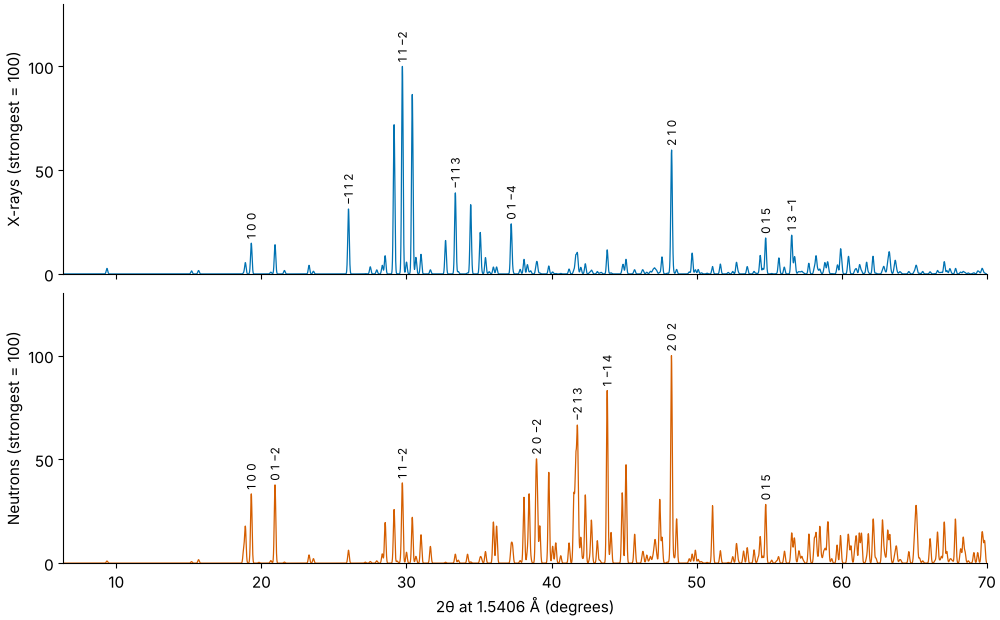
The calculated powder pattern of S4, for X-rays (top) and neutrons (bottom). Lines are given a full width of 0.12°, and some strong peaks are labelled, in the conventional cell of S4, by the reflection that adds the most at their top.

## Polymorph S4

DFT's static cell, in P1, has a = 5.122, b = 6.501 and c = 9.886 Å, with α = 99.7°, β = 99.7° and γ = 112.5°. The thermal strain comes from the learned potential's phonons in twelve strained cells. To first order it is the elastic compliance times Σ E·γ/V, where E is a mode's energy with its zero-point part, γ its Grüneisen tensor and V the volume. At 300 K that gives 0.30%, 0.26% and 0.26% along a, b and c. The cell then has a = 5.137, b = 6.518 and c = 9.911 Å, with α = 99.8°, β = 99.7° and γ = 112.3°, which is 0.9% larger in volume. The fractional coordinates are left as DFT's.

### Thermal motion

An atom of mass m has U = Σ E·e·e*/(m·ω²), averaged over the mesh's wave vectors and summed over the branches, where E is a mode's energy with its zero-point part and e the atom's part of its eigenvector. These come from the learned potential's harmonic phonons, on a mesh of 12×10×6. A finite mesh misses a little of the longest waves' motion. At 300 K the distinct sites have the following, in Å², with B = 8π²U for the mean.

| Element and Wyckoff letter | x | y | z | Least U | Middle | Greatest | Mean U | B |
| --- | --- | --- | --- | --- | --- | --- | --- | --- |
| O a | 0.0031 | 0.3659 | 0.7054 | 0.0049 | 0.0074 | 0.0112 | 0.0078 | 0.62 |
| O a | 0.0083 | 0.9716 | 0.7946 | 0.0054 | 0.0057 | 0.0098 | 0.0070 | 0.55 |
| O a | 0.2694 | 0.0987 | 0.5683 | 0.0054 | 0.0065 | 0.0100 | 0.0073 | 0.58 |
| O a | 0.1105 | 0.6087 | 0.4965 | 0.0054 | 0.0069 | 0.0097 | 0.0073 | 0.58 |
| O a | 0.1209 | 0.1936 | 0.0771 | 0.0054 | 0.0074 | 0.0181 | 0.0103 | 0.81 |
| O a | 0.5659 | 0.1006 | 0.0402 | 0.0056 | 0.0074 | 0.0088 | 0.0072 | 0.57 |
| O a | 0.6302 | 0.5566 | 0.6250 | 0.0050 | 0.0073 | 0.0101 | 0.0074 | 0.59 |
| O a | 0.5106 | 0.3671 | 0.8481 | 0.0049 | 0.0100 | 0.0190 | 0.0113 | 0.89 |
| O a | 0.3269 | 0.9840 | 0.2756 | 0.0055 | 0.0060 | 0.0107 | 0.0074 | 0.58 |
| O a | 0.5074 | 0.4687 | 0.3380 | 0.0048 | 0.0064 | 0.0108 | 0.0073 | 0.58 |
| O a | 0.4462 | 0.8508 | 0.7662 | 0.0053 | 0.0060 | 0.0144 | 0.0086 | 0.68 |
| O a | 0.0553 | 0.6959 | 0.9864 | 0.0055 | 0.0061 | 0.0157 | 0.0091 | 0.72 |
| O a | 0.9379 | 0.1631 | 0.3312 | 0.0051 | 0.0061 | 0.0107 | 0.0073 | 0.58 |
| O a | 0.6737 | 0.9248 | 0.5158 | 0.0048 | 0.0062 | 0.0102 | 0.0071 | 0.56 |
| O a | 0.5885 | 0.7344 | 0.1388 | 0.0073 | 0.0097 | 0.0122 | 0.0097 | 0.77 |
| O a | 0.9920 | 0.5273 | 0.2118 | 0.0054 | 0.0057 | 0.0109 | 0.0074 | 0.58 |
| V a | 0.3794 | 0.8795 | 0.1139 | 0.0037 | 0.0045 | 0.0064 | 0.0049 | 0.39 |
| V a | 0.2010 | 0.2004 | 0.7253 | 0.0038 | 0.0044 | 0.0050 | 0.0044 | 0.35 |
| V a | 0.1464 | 0.3369 | 0.2403 | 0.0037 | 0.0043 | 0.0050 | 0.0043 | 0.34 |
| V a | 0.4650 | 0.7364 | 0.5992 | 0.0038 | 0.0041 | 0.0046 | 0.0042 | 0.33 |
| Cu a | 0.7398 | 0.4396 | 0.0300 | 0.0043 | 0.0064 | 0.0151 | 0.0086 | 0.68 |
| Cu a | 0.7865 | 0.0197 | 0.9224 | 0.0043 | 0.0055 | 0.0102 | 0.0067 | 0.53 |
| Cu a | 0.0135 | 0.6711 | 0.7748 | 0.0048 | 0.0067 | 0.0118 | 0.0078 | 0.61 |
| Y a | 0.6771 | 0.2671 | 0.4779 | 0.0039 | 0.0048 | 0.0049 | 0.0045 | 0.36 |
| Y a | 0.9163 | 0.8099 | 0.3578 | 0.0040 | 0.0045 | 0.0055 | 0.0047 | 0.37 |

| T (K) | Mean U of O | Mean U of V | Mean U of Cu | Mean U of Y |
| --- | --- | --- | --- | --- |
| 0 | 0.0034 | 0.0014 | 0.0019 | 0.0013 |
| 100 | 0.0042 | 0.0020 | 0.0031 | 0.0019 |
| 200 | 0.0060 | 0.0032 | 0.0053 | 0.0032 |
| 300 | 0.0081 | 0.0045 | 0.0077 | 0.0046 |
| 400 | 0.0104 | 0.0058 | 0.0101 | 0.0060 |
| 600 | 0.0151 | 0.0086 | 0.0151 | 0.0090 |
| 900 | 0.0222 | 0.0127 | 0.0225 | 0.0134 |

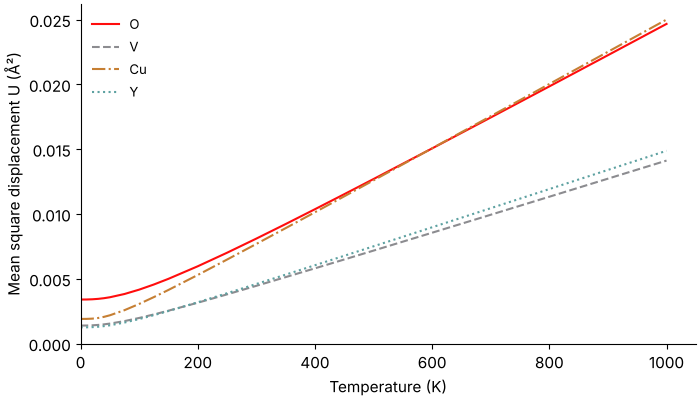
The harmonic mean square displacement along one direction in S4, averaged over directions and over each element's atoms. What remains at 0 K is zero-point motion.

### The strongest X-ray line, worked through

For 1 1 −2, d = 3.0036 Å, so 2θ = 29.72° and sin θ/λ = 0.1665 per Å. Each element's sum is over its atoms in the calculated cell of 25, and holds their phases and thermal factors.

| Element | f (electrons) | Sum, real part | Imaginary part |
| --- | --- | --- | --- |
| O | 6.19 | 1.072 | −0.001 |
| V | 18.10 | 3.896 | −0.074 |
| Cu | 24.76 | 2.320 | 1.164 |
| Y | 32.12 | 1.976 | −0.006 |

Adding f times each sum gives |F| = 199.9 electrons. The line's strength is |F|² times the number of equivalent reflections, 2, times the Lorentz and polarisation factor (1 + cos²2θ)/(sin²θ·cos θ) = 27.6. Neutrons have the same form without the factor 1 + cos²2θ.

### Lines

From 2θ = 3.1° to 70°, 222 distinct reflections reach 1% of the strongest for X-rays or for neutrons. These are the 150 strongest. Reflections that overlap are listed apart.

| h k l | d (Å) | 2θ (°) | Equivalents | X-ray F (electrons) | X-ray strength (strongest = 100) | Neutron F (fm) | Neutron strength (strongest = 100) |
| --- | --- | --- | --- | --- | --- | --- | --- |
| 0 0 2 | 4.7210 | 18.78 | 2 | 8.3 | 0.5 | 10.4 | 7.7 |
| 1 −1 0 | 4.6921 | 18.90 | 2 | 29.0 | 5.5 | 17.2 | 20.9 |
| 1 0 0 | 4.5937 | 19.31 | 2 | 49.0 | 14.9 | 24.4 | 40.1 |
| 0 1 −2 | 4.2386 | 20.94 | 2 | 52.0 | 14.2 | 28.1 | 45.4 |
| 1 0 −2 | 3.8168 | 23.29 | 2 | 31.5 | 4.2 | 10.1 | 4.8 |
| −1 1 2 | 3.4235 | 26.01 | 2 | 97.2 | 31.4 | 14.1 | 7.5 |
| 1 −1 2 | 3.2400 | 27.51 | 2 | 34.2 | 3.5 | 5.3 | 1.0 |
| 0 0 3 | 3.1473 | 28.33 | 2 | 38.9 | 4.2 | 12.9 | 5.4 |
| 1 −2 0 | 3.1261 | 28.53 | 2 | 54.8 | 8.2 | 22.8 | 16.5 |
| 0 1 −3 | 3.1246 | 28.54 | 2 | 15.3 | 0.6 | 15.1 | 7.2 |
| 1 −2 1 | 3.0613 | 29.15 | 2 | 166.3 | 72.2 | 31.9 | 31.1 |
| 0 2 −1 | 3.0107 | 29.65 | 2 | 16.7 | 0.7 | 12.8 | 4.8 |
| 1 1 −2 | 3.0036 | 29.72 | 2 | 199.9 | 100.0 | 39.0 | 44.6 |
| 1 0 −3 | 2.9758 | 30.00 | 2 | 48.4 | 5.7 | 14.8 | 6.3 |
| 1 0 2 | 2.9378 | 30.40 | 2 | 190.8 | 86.8 | 30.7 | 26.6 |
| 0 2 0 | 2.9143 | 30.65 | 2 | 58.4 | 8.0 | 11.9 | 3.9 |
| −1 2 1 | 2.8822 | 31.00 | 2 | 64.4 | 9.5 | 24.6 | 16.4 |
| 0 2 −2 | 2.8247 | 31.65 | 2 | 30.2 | 2.0 | 19.3 | 9.7 |
| 1 −2 2 | 2.7367 | 32.70 | 2 | 89.1 | 16.2 | 4.6 | 0.5 |
| −1 1 3 | 2.6830 | 33.37 | 2 | 141.7 | 39.2 | 14.8 | 5.2 |
| 1 1 −3 | 2.6189 | 34.21 | 2 | 16.6 | 0.5 | 15.1 | 5.2 |
| 0 2 1 | 2.6028 | 34.43 | 2 | 135.5 | 33.5 | 5.7 | 0.7 |
| −2 1 1 | 2.5556 | 35.08 | 2 | 106.5 | 19.8 | 11.8 | 3.0 |
| 2 −1 0 | 2.5304 | 35.45 | 2 | 68.0 | 7.9 | 17.8 | 6.7 |
| −1 2 2 | 2.4932 | 35.99 | 2 | 44.9 | 3.3 | 34.1 | 23.9 |
| 0 2 −3 | 2.4786 | 36.21 | 2 | 45.5 | 3.4 | 32.5 | 21.5 |
| 0 1 −4 | 2.4138 | 37.22 | 2 | 124.9 | 23.9 | 22.4 | 9.7 |
| −2 1 2 | 2.4079 | 37.31 | 2 | 30.7 | 1.4 | 21.7 | 9.0 |
| 0 0 4 | 2.3605 | 38.09 | 2 | 48.5 | 3.4 | 36.2 | 24.3 |
| 1 0 −4 | 2.3594 | 38.11 | 2 | 50.6 | 3.7 | 27.8 | 14.4 |
| 2 −1 1 | 2.3460 | 38.34 | 2 | 37.6 | 2.0 | 16.1 | 4.8 |
| 1 −2 3 | 2.3391 | 38.45 | 2 | 20.4 | 0.6 | 46.5 | 39.4 |
| 2 0 −2 | 2.3113 | 38.94 | 2 | 50.2 | 3.5 | 50.7 | 45.7 |
| −2 2 1 | 2.3067 | 39.02 | 2 | 57.7 | 4.6 | 44.5 | 35.2 |
| 2 0 0 | 2.2969 | 39.19 | 2 | 18.3 | 0.5 | 35.0 | 21.5 |
| 1 1 2 | 2.2625 | 39.81 | 2 | 53.8 | 3.8 | 55.4 | 52.6 |
| 2 −2 1 | 2.2481 | 40.08 | 2 | 27.0 | 0.9 | 24.0 | 9.8 |
| 0 2 2 | 2.2366 | 40.29 | 2 | 13.7 | 0.2 | 26.5 | 11.8 |
| 1 1 −4 | 2.2184 | 40.64 | 2 | 14.3 | 0.3 | 16.1 | 4.3 |
| 1 2 −1 | 2.1889 | 41.21 | 2 | 44.0 | 2.4 | 26.9 | 11.7 |
| 1 2 −2 | 2.1723 | 41.54 | 2 | 36.4 | 1.6 | 49.0 | 38.1 |
| 1 −3 1 | 2.1659 | 41.67 | 2 | 83.0 | 8.2 | 59.1 | 55.1 |
| −2 1 3 | 2.1604 | 41.78 | 2 | 88.4 | 9.3 | 65.8 | 68.0 |
| −1 1 4 | 2.1569 | 41.85 | 2 | 25.5 | 0.8 | 34.6 | 18.8 |
| −2 2 2 | 2.1486 | 42.02 | 2 | 52.0 | 3.2 | 31.0 | 14.9 |
| 2 0 −3 | 2.1336 | 42.33 | 2 | 65.4 | 4.9 | 50.7 | 39.5 |
| −1 2 3 | 2.1139 | 42.74 | 2 | 35.7 | 1.4 | 38.9 | 22.9 |
| 2 0 1 | 2.1111 | 42.80 | 2 | 24.0 | 0.6 | 15.2 | 3.5 |
| 1 2 0 | 2.0945 | 43.16 | 2 | 32.4 | 1.2 | 29.6 | 13.0 |
| 1 −1 4 | 2.0636 | 43.84 | 2 | 104.5 | 11.6 | 83.2 | 100.0 |
| 1 2 −3 | 2.0517 | 44.10 | 2 | 22.0 | 0.5 | 34.9 | 17.4 |
| −1 3 1 | 2.0183 | 44.87 | 2 | 39.6 | 1.6 | 53.9 | 40.2 |
| 0 1 4 | 2.0154 | 44.94 | 2 | 62.3 | 3.9 | 9.6 | 1.3 |
| 0 3 −1 | 2.0073 | 45.13 | 2 | 84.1 | 7.1 | 64.5 | 57.0 |
| 1 −2 4 | 1.9824 | 45.73 | 2 | 42.7 | 1.8 | 34.6 | 16.1 |
| 2 1 −1 | 1.9609 | 46.26 | 2 | 40.8 | 1.6 | 17.9 | 4.2 |
| 2 1 −2 | 1.9582 | 46.33 | 2 | 31.6 | 0.9 | 18.1 | 4.3 |
| 0 1 −5 | 1.9490 | 46.56 | 2 | 29.9 | 0.8 | 19.0 | 4.7 |
| 2 −3 0 | 1.9387 | 46.82 | 2 | 36.9 | 1.3 | 17.1 | 3.7 |
| 1 0 −5 | 1.9288 | 47.08 | 2 | 48.6 | 2.1 | 23.5 | 7.0 |
| 1 2 1 | 1.9259 | 47.15 | 2 | 41.1 | 1.5 | 28.4 | 10.2 |
| 1 −3 3 | 1.9224 | 47.24 | 2 | 40.1 | 1.4 | 17.5 | 3.9 |
| 2 −3 1 | 1.9142 | 47.46 | 2 | 21.3 | 0.4 | 52.3 | 34.4 |
| 2 0 −4 | 1.9084 | 47.61 | 2 | 76.9 | 5.2 | 2.0 | 0.1 |
| 0 2 3 | 1.9082 | 47.62 | 2 | 56.4 | 2.8 | 34.2 | 14.6 |
| −2 3 1 | 1.8843 | 48.26 | 2 | 134.5 | 15.5 | 36.3 | 16.1 |
| 2 0 2 | 1.8843 | 48.26 | 2 | 87.8 | 6.6 | 73.8 | 66.7 |
| 2 1 0 | 1.8838 | 48.27 | 2 | 158.5 | 21.6 | 40.7 | 20.3 |
| 0 3 −3 | 1.8831 | 48.29 | 2 | 145.3 | 18.1 | 40.5 | 20.1 |
| 1 2 −4 | 1.8711 | 48.62 | 2 | 50.8 | 2.2 | 46.0 | 25.6 |
| 2 −2 3 | 1.8333 | 49.69 | 2 | 112.0 | 10.1 | 21.2 | 5.3 |
| 2 −1 3 | 1.8257 | 49.91 | 2 | 50.3 | 2.0 | 25.5 | 7.5 |
| −1 1 5 | 1.7862 | 51.09 | 2 | 69.1 | 3.6 | 54.7 | 33.3 |
| −2 3 2 | 1.7688 | 51.63 | 2 | 80.6 | 4.8 | 25.7 | 7.2 |
| 2 1 −4 | 1.7420 | 52.49 | 2 | 41.2 | 1.2 | 18.8 | 3.8 |
| 0 3 −4 | 1.7341 | 52.75 | 2 | 87.5 | 5.4 | 31.9 | 10.8 |
| 1 −1 5 | 1.7194 | 53.23 | 2 | 8.6 | 0.1 | 25.9 | 7.0 |
| −2 2 4 | 1.7118 | 53.49 | 2 | 72.4 | 3.6 | 29.5 | 9.0 |
| −3 1 1 | 1.6980 | 53.96 | 2 | 42.9 | 1.2 | 27.5 | 7.7 |
| −3 2 1 | 1.6897 | 54.24 | 2 | 17.8 | 0.2 | 17.6 | 3.1 |
| 2 0 −5 | 1.6857 | 54.38 | 2 | 116.9 | 8.9 | 39.0 | 15.3 |
| 2 −3 3 | 1.6808 | 54.55 | 2 | 53.7 | 1.9 | 17.7 | 3.1 |
| 0 1 5 | 1.6749 | 54.76 | 2 | 152.7 | 15.0 | 56.0 | 31.2 |
| −3 2 2 | 1.6504 | 55.65 | 2 | 64.0 | 2.5 | 19.3 | 3.6 |
| −1 3 3 | 1.6495 | 55.68 | 2 | 94.6 | 5.5 | 3.6 | 0.1 |
| 1 1 4 | 1.6391 | 56.06 | 2 | 39.5 | 1.0 | 23.3 | 5.2 |
| 1 3 −1 | 1.6266 | 56.53 | 2 | 134.6 | 10.8 | 31.5 | 9.4 |
| 1 −4 1 | 1.6254 | 56.58 | 2 | 125.8 | 9.5 | 31.5 | 9.4 |
| −2 3 3 | 1.6221 | 56.70 | 2 | 40.9 | 1.0 | 25.1 | 5.9 |
| 1 0 −6 | 1.6214 | 56.73 | 2 | 83.3 | 4.1 | 24.8 | 5.8 |
| 2 −2 4 | 1.6200 | 56.78 | 2 | 90.1 | 4.8 | 25.4 | 6.0 |
| −3 1 3 | 1.6129 | 57.05 | 2 | 16.2 | 0.2 | 23.2 | 5.0 |
| 2 −1 4 | 1.5955 | 57.74 | 2 | 65.5 | 2.5 | 37.7 | 13.0 |
| 2 1 −5 | 1.5860 | 58.12 | 2 | 74.5 | 3.1 | 38.5 | 13.4 |
| 3 −1 1 | 1.5831 | 58.23 | 2 | 123.1 | 8.5 | 43.0 | 16.6 |
| 3 0 −1 | 1.5766 | 58.49 | 2 | 59.9 | 2.0 | 46.7 | 19.6 |
| 0 3 −5 | 1.5703 | 58.75 | 2 | 31.8 | 0.6 | 25.3 | 5.7 |
| −3 2 3 | 1.5686 | 58.82 | 2 | 80.3 | 3.5 | 11.0 | 1.1 |
| 2 2 −3 | 1.5673 | 58.88 | 2 | 60.3 | 2.0 | 25.9 | 5.9 |
| 3 −3 0 | 1.5640 | 59.01 | 2 | 88.2 | 4.2 | 37.0 | 12.1 |
| 2 −4 0 | 1.5631 | 59.05 | 2 | 47.1 | 1.2 | 27.2 | 6.5 |
| 0 2 −6 | 1.5623 | 59.08 | 2 | 52.1 | 1.5 | 34.5 | 10.5 |
| 1 −4 3 | 1.5481 | 59.68 | 2 | 35.9 | 0.7 | 32.1 | 9.0 |
| 1 −3 5 | 1.5472 | 59.72 | 2 | 82.7 | 3.6 | 8.9 | 0.7 |
| 1 2 3 | 1.5426 | 59.91 | 2 | 142.0 | 10.6 | 42.8 | 15.8 |
| 3 0 −3 | 1.5408 | 59.99 | 2 | 88.1 | 4.1 | 7.9 | 0.5 |
| 3 0 0 | 1.5312 | 60.40 | 2 | 32.6 | 0.5 | 28.2 | 6.8 |
| 1 3 −4 | 1.5305 | 60.44 | 2 | 43.9 | 1.0 | 21.6 | 4.0 |
| 3 −3 1 | 1.5295 | 60.48 | 2 | 108.7 | 6.1 | 32.6 | 9.0 |
| −1 4 1 | 1.5260 | 60.64 | 2 | 3.3 | 0.0 | 33.9 | 9.8 |
| 2 2 0 | 1.5199 | 60.91 | 2 | 57.8 | 1.7 | 31.4 | 8.3 |
| −2 4 1 | 1.5176 | 61.01 | 2 | 49.4 | 1.2 | 33.4 | 9.4 |
| 3 −2 2 | 1.5175 | 61.01 | 2 | 45.6 | 1.1 | 22.4 | 4.2 |
| −3 1 4 | 1.5131 | 61.21 | 2 | 55.9 | 1.6 | 44.6 | 16.7 |
| −2 2 5 | 1.5123 | 61.24 | 2 | 79.2 | 3.1 | 9.2 | 0.7 |
| −3 3 2 | 1.5097 | 61.36 | 2 | 56.0 | 1.6 | 45.3 | 17.1 |
| 2 2 −4 | 1.5018 | 61.72 | 2 | 107.1 | 5.6 | 18.7 | 2.9 |
| 0 4 −1 | 1.4992 | 61.84 | 2 | 35.9 | 0.6 | 45.2 | 16.8 |
| 1 2 −6 | 1.4923 | 62.15 | 2 | 131.5 | 8.4 | 48.1 | 18.9 |
| 0 3 3 | 1.4911 | 62.21 | 2 | 24.4 | 0.3 | 35.0 | 10.0 |
| 1 3 1 | 1.4784 | 62.80 | 2 | 54.0 | 1.4 | 54.4 | 23.8 |
| 3 −1 2 | 1.4764 | 62.90 | 2 | 83.7 | 3.3 | 29.4 | 6.9 |
| −1 3 4 | 1.4709 | 63.16 | 2 | 93.7 | 4.1 | 47.2 | 17.8 |
| 2 0 4 | 1.4689 | 63.26 | 2 | 114.2 | 6.1 | 19.7 | 3.1 |
| 1 −1 6 | 1.4678 | 63.31 | 2 | 99.2 | 4.6 | 1.7 | 0.0 |
| 3 0 −4 | 1.4676 | 63.32 | 2 | 33.7 | 0.5 | 42.4 | 14.3 |
| 2 −4 3 | 1.4598 | 63.70 | 2 | 107.7 | 5.3 | 24.8 | 4.9 |
| 1 −4 4 | 1.4582 | 63.78 | 2 | 56.4 | 1.5 | 31.6 | 7.9 |
| −2 4 2 | 1.4411 | 64.62 | 2 | 43.2 | 0.8 | 27.2 | 5.7 |
| 2 2 1 | 1.4339 | 64.99 | 2 | 44.0 | 0.9 | 27.6 | 5.8 |
| 2 −2 5 | 1.4330 | 65.03 | 2 | 8.2 | 0.0 | 32.7 | 8.2 |
| 2 1 −6 | 1.4315 | 65.11 | 2 | 62.4 | 1.7 | 52.1 | 20.8 |
| −1 4 2 | 1.4306 | 65.15 | 2 | 57.4 | 1.4 | 20.7 | 3.3 |
| 0 1 6 | 1.4298 | 65.20 | 2 | 49.9 | 1.1 | 44.7 | 15.3 |
| 0 3 −6 | 1.4129 | 66.08 | 2 | 39.2 | 0.7 | 32.6 | 7.9 |
| 0 4 −4 | 1.4124 | 66.10 | 2 | 29.4 | 0.4 | 29.2 | 6.4 |
| 2 −1 5 | 1.4030 | 66.60 | 2 | 63.2 | 1.7 | 47.8 | 16.9 |
| −3 1 5 | 1.3980 | 66.87 | 2 | 44.1 | 0.8 | 22.9 | 3.9 |
| 0 1 −7 | 1.3951 | 67.03 | 2 | 43.5 | 0.8 | 23.3 | 4.0 |
| 1 0 −7 | 1.3943 | 67.07 | 2 | 114.3 | 5.4 | 53.3 | 20.8 |
| 3 1 −1 | 1.3913 | 67.24 | 2 | 25.4 | 0.3 | 27.3 | 5.5 |
| 2 −3 5 | 1.3805 | 67.83 | 2 | 43.5 | 0.8 | 57.6 | 23.9 |
| 3 0 −5 | 1.3738 | 68.21 | 2 | 27.8 | 0.3 | 21.4 | 3.3 |
| 3 −3 3 | 1.3709 | 68.37 | 2 | 54.7 | 1.2 | 45.1 | 14.5 |
| −3 4 1 | 1.3688 | 68.49 | 2 | 40.9 | 0.7 | 25.8 | 4.8 |
| 3 0 2 | 1.3581 | 69.11 | 2 | 37.6 | 0.5 | 29.3 | 6.0 |
| 1 −4 5 | 1.3536 | 69.37 | 2 | 58.2 | 1.3 | 29.4 | 6.1 |
| 0 0 7 | 1.3488 | 69.65 | 2 | 69.2 | 1.8 | 40.3 | 11.3 |
| 3 1 −4 | 1.3476 | 69.73 | 2 | 57.9 | 1.3 | 37.0 | 9.5 |
| −3 2 5 | 1.3455 | 69.85 | 2 | 34.6 | 0.5 | 42.0 | 12.2 |

## Limits

As a test, six supercells were drawn from the harmonic phonons' own distribution of displacements, with zero-point motion. This is the rms force that the harmonic constants miss in them, as a share of the whole, at the first of 100, 300 and 600 K where it passes 40%. The test's supercell is smaller than the phonons', and has harmonic constants of its own. A large share need not shift an element's mean frequency much.

| T (K) | All atoms of S4 | O | V | Cu | Y |
| --- | --- | --- | --- | --- | --- |
| 600 | 29% | 29% | 24% | 43% | 30% |

Texture, absorption, anomalous scattering and diffuse scattering are left out. The neutron pattern is the nuclei's alone, with no magnetic lines. For Cu in S4 43% of the rms force isn't harmonic at 600 K, so that element's motion is rough from there. No separate long-range electric term is added to the phonons, so the splitting of longitudinal from transverse optical modes is missing at Γ and rough near it.
